# The orderings of AlAg10B5Se6S8 on framework F2

The nominal charges in AlAg10B5Se6S8 are Al +3, Ag +1, B +3, Se -2 and S -2. This lists ways in which its elements can be arranged on one framework, each relaxed, atoms and cell together. These energies come from a learned interatomic potential, not from DFT, and are for static structures at zero pressure.

Framework F2 was taken from state S13. In its cell of 60 atoms, B and Al share sites and S and Se share sites, which gives 2007835830 arrangements. With the shared sites taken as alike it has space group P1, and 1 symmetry operations map the cell on itself. 1432 distinct ones were relaxed. A lattice cluster expansion proposed most of them, by importance sampling, but every energy is the potential's own. In 142 the atoms left the framework as they relaxed.

The mean cell, in Å and degrees: a 8.401, b 12.016, c 12.894, α 108.2, β 98.9, γ 101.8
Its other atoms, in fractional coordinates:
Ag 0.673 0.907 0.580
Ag 0.768 0.129 0.513
Ag 0.095 0.178 0.356
Ag 0.496 0.737 0.692
Ag 0.902 0.890 0.056
Ag 0.410 0.834 0.371
Ag 0.995 0.786 0.704
Ag 0.974 0.848 0.306
Ag 0.480 0.181 0.353
Ag 0.870 0.531 0.740
Ag 0.145 0.410 0.087
Ag 0.212 0.613 0.014
Ag 0.136 0.764 0.489
Ag 0.878 0.282 0.154
Ag 0.460 0.380 0.553
Ag 0.594 0.256 0.968
Ag 0.519 0.304 0.198
Ag 0.417 0.345 0.810
Ag 0.092 0.775 0.927
Ag 0.780 0.309 0.802
The shared sites:
1 0.326 0.026 0.063
2 0.385 0.932 0.583
3 0.777 0.826 0.820
4 0.245 0.022 0.377
5 0.761 0.189 0.289
6 0.607 0.898 0.085
7 0.138 0.130 0.609
8 0.330 0.071 0.545
9 0.816 0.007 0.871
10 0.081 0.090 0.737
11 0.540 0.213 0.600
12 0.719 0.935 0.348
13 0.846 0.768 0.504
14 0.197 0.002 0.807
15 0.585 0.035 0.891
16 0.854 0.094 0.759
17 0.498 0.572 0.504
18 0.043 0.491 0.503
19 0.683 0.010 0.237
20 0.720 0.592 0.455
21 0.827 0.489 0.529
22 0.850 0.420 0.024
23 0.264 0.329 0.282
24 0.655 0.536 0.852
25 0.244 0.690 0.765
26 0.146 0.397 0.575
27 0.568 0.605 0.084
28 0.770 0.572 0.019
29 0.317 0.506 0.362
30 0.561 0.583 0.219
31 0.982 0.716 0.097
32 0.128 0.439 0.834
33 0.310 0.272 0.987
34 0.715 0.520 0.288
35 0.103 0.541 0.387
36 0.360 0.604 0.262
37 0.986 0.092 0.017
38 0.521 0.997 0.013
39 0.193 0.513 0.734
40 0.201 0.099 0.965

Each line gives the elements on the shared sites in that order, the space group before relaxing if it isn't P1, the number of arrangements that symmetry makes the same as this one, the relaxed volume in Å³/atom, and the energy in meV per atom above the lowest state of AlAg10B5Se6S8 that the search found. These are the 100 lowest of the 1432, in no order.

S Se Se Se Se S S Al B B Se S S S S Se S B B B S Se Se Se Se S S Al B B Se S Se S S S S B B B, ×1, 19.45, +6.2
S Se Se Se Se S Se Al B B Se S Se S S S S B B B S Se Se S Se S S Al B B Se S Se S S S S B B B, ×1, 19.48, +6.4
S Se Se Se Se S S Al B B Se Se S S S S S B B B S S Se Se Se S S Al B B Se Se Se S S S S B B B, ×1, 19.43, +5.2
S Se Se Se Se S S Al B B Se Se Se S S S S B B B S Se Se Se Se S S Al B B Se S S S S S S B B B, ×1, 19.45, +3.9
Se Se Se Se Se S S Al B B Se S S S S S S B B B S Se Se Se Se S S Al B B Se S Se S S S S B B B, ×1, 19.44, +6.2
S Se S Se Se S Se Al B B Se S Se S S S S B B B S Se Se Se Se S S Al B B Se S Se S S S S B B B, ×1, 19.52, +4.4
S Se S Se Se S S Al B B Se S Se S S S Se B B B S Se Se Se S S S Al B B Se Se Se S S S S B B B, ×1, 19.62, +6.7
S Se Se Se Se S S Al B B Se S Se S S S S B B B S S Se Se Se S S Al B B Se Se S S S S Se B B B, ×1, 19.45, +6.8
S Se Se Se Se S S Al B B Se Se Se S S S S B B B S S Se Se Se S S Al B B Se S Se S S S S B B B, ×1, 19.45, +4.1
S S S Se Se S S Al B B Se Se Se S S S S B B B S Se Se Se Se S S Al B B Se Se Se S S S S B B B, ×1, 19.56, +4.4
S S Se Se Se S Se Al B B Se S Se S S S S B B B S Se Se Se Se S S Al B B Se Se S S S S S B B B, ×1, 19.44, +6.0
S Se Se Se S S Se Al B B Se S Se S S S S B B B S Se Se Se Se S S Al B B Se S Se S S S S B B B, ×1, 19.50, +5.1
S Se S Se Se S S Al B B Se S Se S S S S B B B S Se Se Se Se S S Al B B Se S Se S S Se S B B B, ×1, 19.60, +6.6
S Se Se Se Se S S Al B B Se S Se S S S S B B B S Se Se Se S S S Al B B Se Se Se S S S S B B B, ×1, 19.56, +3.1
S Se Se Se Se S S Al B B Se S S S S S S B B B S Se Se Se Se S S Al B B Se S Se S S S Se B B B, ×1, 19.47, +4.8
S Se Se Se Se S S Al B B Se S S S S S S B B B S Se Se Se Se Se S Al B B Se S Se S S S S B B B, ×1, 19.47, +6.9
S Se Se Se S S S Al B B Se S Se S S S S B B B S Se Se Se Se S S Al B B Se Se Se S S S S B B B, ×1, 19.52, +3.7
S Se Se Se Se S S Al B B Se Se Se S S S S B B B S Se S Se Se S S Al B B Se S Se S S S S B B B, ×1, 19.51, +4.6
S Se Se Se Se S S Al B B Se Se Se S S S S B B B S Se Se Se Se S S Al B B S S Se S S S S B B B, ×1, 19.45, +6.7
S Se Se Se Se S Se Al B B Se S Se S S S S B B B S Se Se Se S S S Al B B Se S Se S S S S B B B, ×1, 19.55, +4.3
S S Se Se Se S S Al B B Se Se Se S S S S B B B S Se Se Se S S S Al B B Se Se Se S S S S B B B, ×1, 19.53, +5.1
S Se Se Se Se S Se Al B B Se Se S S S S S B B B S S Se Se Se S S Al B B Se S Se S S S S B B B, ×1, 19.42, +6.4
S Se Se Se Se S S Al B B Se S Se S S S S B B B S Se Se S Se S S Al B B Se Se Se S S S S B B B, ×1, 19.51, +4.8
S Se Se Se Se S S Al B B Se S S S S S S B B B S Se Se Se Se S Se Al B B Se S Se S S S S B B B, ×1, 19.52, +6.4
S Se Se Se Se S S Al B B Se Se S S S S S B B B S Se S Se Se S S Al B B Se Se Se S S S S B B B, ×1, 19.47, +6.0
S Se S Se Se S S Al B B Se S Se S S S S B B B S Se Se Se Se S S Al B B Se Se Se S S S S B B B, ×1, 19.54, +3.2
S Se Se Se Se S S Al B B Se Se Se S S S S B B B S Se Se S Se S S Al B B Se S Se S S S S B B B, ×1, 19.48, +5.6
Se S Se Se Se S S Al B B Se S Se S S S S B B B S Se Se Se Se S S Al B B Se S Se S S S S B B B, ×1, 19.45, +6.4
S Se Se Se S S S Al B B Se Se S S S S S B B B S Se Se Se Se S S Al B B Se Se Se S S S S B B B, ×1, 19.48, +5.5
S Se Se S Se S S Al B B Se Se Se S S S S B B B S Se Se Se Se S S Al B B Se S Se S S S S B B B, ×1, 19.50, +5.6
S Se S Se Se S S Al B B Se Se Se S S S S B B B S Se Se Se Se S S Al B B Se S Se S S S S B B B, ×1, 19.55, +3.3
S S Se Se S S Se Al B B Se S Se S S S S B B B S Se Se Se Se S S Al B B Se Se Se S S S S B B B, ×1, 19.47, +6.7
S Se Se Se Se S Se Al B B Se S Se S S S S B B B S Se Se Se Se S S Al B B Se S S S S S S B B B, ×1, 19.46, +4.4
S Se S Se Se S S Al B B Se S Se S S S S B B B Se Se Se Se Se S S Al B B Se S Se S S S S B B B, ×1, 19.59, +6.8
S S Se Se Se S S Al B B Se S Se S S Se S B B B S Se Se Se Se S S Al B B Se S Se S S S S B B B, ×1, 19.47, +6.4
S Se S Se Se S S Al B B Se S Se S S S S B B B S S Se Se Se S S Al B B Se Se Se S S S Se B B B, ×1, 19.50, +6.8
S S Se Se Se S S Al B B Se S Se S S S S B B B S Se Se Se Se S S Al B B Se S Se S S S Se B B B, ×1, 19.48, +4.8
S S Se Se Se S S Al B B Se Se Se S S S S B B B S Se Se Se Se S S Al B B Se Se S S S S S B B B, ×1, 19.44, +5.3
S Se Se Se S S S Al B B Se Se Se S S S S B B B S Se Se Se Se S S Al B B Se S Se S S S S B B B, ×1, 19.50, +4.3
S Se Se Se Se S Se Al B B Se S Se S S S S B B B S S Se Se Se S S Al B B Se S Se S S S S B B B, ×1, 19.45, +4.6
S Se Se Se Se S Se Al B B Se S S S S S S B B B S Se Se Se Se S S Al B B Se Se S S S S S B B B, ×1, 19.43, +6.0
S Se Se Se Se S S Al B B Se S Se S S S S B B B S Se S Se Se S S Al B B Se Se Se S S S S B B B, ×1, 19.51, +3.9
S Se S Se Se S S Al B B Se Se S S S S S B B B S Se Se Se Se S S Al B B Se Se Se S S S S B B B, ×1, 19.50, +4.8
S Se Se Se Se S S Al B B Se S Se S S S S B B B S S Se Se Se S S Al B B Se Se Se S S S S B B B, ×1, 19.48, +3.3
S Se Se Se Se S S Al B B Se Se Se S S S S B B B S Se Se Se S S S Al B B Se S Se S S S S B B B, ×1, 19.55, +4.0
S S Se Se Se S S Al B B Se S Se S S S Se B B B S Se Se Se Se S S Al B B Se S Se S S S S B B B, ×1, 19.51, +5.5
S Se Se Se Se S Se Al B B Se S Se S S S S B B B S Se S Se Se S S Al B B Se S Se S S S S B B B, ×1, 19.51, +5.2
S S Se Se Se S S Al B B Se S Se S S S S B B B S Se Se Se Se S Se Al B B Se S Se S S S S B B B, ×1, 19.54, +6.3
S Se Se Se Se S Se Al B B Se S S S S S S B B B S Se S Se Se S S Al B B Se Se Se S S S S B B B, ×1, 19.46, +6.9
S S Se Se Se S S Al B B Se S S S S S Se B B B S Se Se Se Se S S Al B B Se Se Se S S S S B B B, ×1, 19.49, +6.8
S Se Se Se Se S S Al B B Se S Se S S S S B B B S Se Se Se Se S S Al B B Se Se S S S S S B B B, ×1, 19.48, +3.3
S Se Se Se Se S Se Al B B Se S S S S S S B B B S Se Se Se Se S S Al B B Se S Se S S S S B B B, ×1, 19.45, +4.2
S Se Se Se Se S Se Al B B Se Se Se S S S S B B B S Se Se Se S S S Al B B Se S S S S S S B B B, ×1, 19.51, +6.5
Se Se S Se Se S S Al B B Se S Se S S S S B B B S Se Se Se Se S S Al B B Se S Se S S S S B B B, ×1, 19.57, +6.1
S S Se Se Se S S Al B B Se Se Se S S S S B B B S Se Se Se Se S S Al B B Se S Se S S S S B B B, ×1, 19.48, +3.7
S Se Se Se S S S Al B B Se Se Se S S S S B B B S Se Se Se Se S S Al B B Se Se S S S S S B B B, ×1, 19.46, +5.8
S Se Se Se S S S Al B B Se S Se S S S S B B B S Se Se Se Se S S Al B B Se S Se S S S Se B B B, ×1, 19.53, +5.7
S Se Se Se Se S S Al B B Se S Se S S S Se B B B S Se Se Se S S S Al B B Se S Se S S S S B B B, ×1, 19.60, +5.7
S Se S Se Se S S Al B B Se Se Se S S S S B B B S S Se Se Se S S Al B B Se Se Se S S S S B B B, ×1, 19.55, +5.2
S Se S Se Se S S Al B B Se S Se S S Se S B B B S Se Se Se Se S S Al B B Se S Se S S S S B B B, ×1, 19.50, +6.7
S Se Se Se Se S S Al B B S S Se S S S S B B B S Se Se Se Se S S Al B B Se Se Se S S S S B B B, ×1, 19.49, +5.5
S S Se Se Se S S Al B B Se S Se S S S S B B B Se Se Se Se Se S S Al B B Se S Se S S S S B B B, ×1, 19.50, +6.9
S Se S Se Se S S Al B B Se Se Se S S S S B B B S Se Se Se Se S S Al B B Se Se S S S S S B B B, ×1, 19.53, +5.5
S S Se Se Se S S Al B B Se S Se S S S S B B B S S Se Se Se S S Al B B Se Se Se S S S Se B B B, ×1, 19.44, +6.2
S Se Se Se S S S Al B B Se Se Se S S S S B B B S S Se Se Se S S Al B B Se Se Se S S S S B B B, ×1, 19.49, +5.8
S Se Se Se Se S S Al B B Se S Se S S S S B B B S Se Se Se S S Se Al B B Se S Se S S S S B B B, ×1, 19.60, +6.7
Se Se Se Se Se S S Al B B Se S Se S S S S B B B S Se Se Se S S S Al B B Se S Se S S S S B B B, ×1, 19.56, +6.6
S Se Se Se Se S S Al B B Se S Se S S S S B B B S Se Se Se Se S S Al B B Se S Se S S S S B B B, ×1, 19.51, +1.7
S Se Se Se Se S S Al B B Se Se Se S S S S B B B S S Se Se S S S Al B B Se Se Se S S S S B B B, ×1, 19.51, +5.6
S Se S Se Se S S Al B B Se S Se S S S Se B B B S Se Se Se Se S S Al B B Se S Se S S S S B B B, ×1, 19.58, +5.5
S Se Se Se S S Se Al B B Se S Se S S S S B B B S Se Se Se S S S Al B B Se Se Se S S S S B B B, ×1, 19.54, +6.5
S Se Se Se Se S S Al B B Se S Se S S Se S B B B S Se Se Se S S S Al B B Se S Se S S S S B B B, ×1, 19.54, +6.8
S Se Se Se S S S Al B B Se S Se S S S Se B B B S Se Se Se Se S S Al B B Se S Se S S S S B B B, ×1, 19.56, +6.5
S Se Se Se Se S S Al B B Se Se Se S S S S B B B S Se Se Se S S S Al B B Se Se S S S S S B B B, ×1, 19.51, +5.6
S Se S Se Se S S Al B B Se Se Se S S S S B B B S Se S Se Se S S Al B B Se Se Se S S S S B B B, ×1, 19.58, +5.7
S Se Se Se Se S S Al B B Se S Se S S S S B B B S Se Se Se S S S Al B B Se S Se S S S Se B B B, ×1, 19.56, +5.4
S Se Se Se Se S S Al B B Se S S S S S S B B B S Se Se Se Se S S Al B B Se Se Se S S S S B B B, ×1, 19.48, +3.0
S Se Se Se Se S Se Al B B Se S Se S S S S B B B S Se S Se Se S S Al B B Se Se S S S S S B B B, ×1, 19.43, +6.8
S Se S Se Se S S Al B B Se S Se S S S S B B B S Se Se Se Se S Se Al B B Se S Se S S S S B B B, ×1, 19.62, +6.3
S Se Se Se Se S Se Al B B S S Se S S S S B B B S Se Se Se Se S S Al B B Se S Se S S S S B B B, ×1, 19.47, +6.2
S Se Se Se Se S S Al B B Se S S S S S S B B B Se Se Se Se Se S S Al B B Se S Se S S S S B B B, ×1, 19.48, +6.8
Se Se Se Se Se S S Al B B Se S Se S S S S B B B S Se Se Se Se S S Al B B Se S S S S S S B B B, ×1, 19.44, +6.5
S Se Se Se Se S S Al B B Se Se S S S S S B B B S Se Se Se Se S S Al B B Se S Se S S S S B B B, ×1, 19.46, +3.5
S Se Se Se Se S S Al B B Se Se Se S S S S B B B S S Se Se Se S S Al B B Se Se S S S S S B B B, ×1, 19.43, +6.0
S Se Se Se Se S S Al B B Se S Se S S S S B B B S S Se Se Se S S Al B B Se S Se S S S Se B B B, ×1, 19.46, +5.2
S Se Se Se Se S S Al B B Se S Se S S Se S B B B S Se Se Se Se S S Al B B Se S S S S S S B B B, ×1, 19.45, +6.6
S S Se Se Se S Se Al B B Se S Se S S S S B B B S Se Se Se Se S S Al B B Se S Se S S S S B B B, ×1, 19.48, +4.3
S Se Se Se S S Se Al B B Se S Se S S S S B B B S Se Se Se Se S S Al B B Se Se S S S S S B B B, ×1, 19.46, +6.9
S Se Se Se Se S S Al B B Se S Se S S S S B B B S Se Se Se Se S S Al B B Se S S S S S Se B B B, ×1, 19.48, +5.0
S S Se Se Se S S Al B B Se S Se S S S S B B B S Se Se Se Se S S Al B B Se S Se S S Se S B B B, ×1, 19.53, +6.9
S Se Se Se Se S S Al B B Se S Se S S Se S B B B S S Se Se Se S S Al B B Se S Se S S S S B B B, ×1, 19.45, +6.6
S Se S S Se S S Al B B Se Se Se S S S S B B B S Se Se Se Se S S Al B B Se Se Se S S S S B B B, ×1, 19.59, +6.6
S Se Se Se Se S S Al B B Se S Se S S S Se B B B S Se Se Se Se S S Al B B Se S S S S S S B B B, ×1, 19.51, +5.8
S Se Se Se Se S S Al B B Se S Se S S S S B B B S S Se Se Se S Se Al B B Se S Se S S S S B B B, ×1, 19.51, +6.6
S Se Se Se Se S S Al B B Se Se Se S S S S B B B S Se S Se Se S S Al B B Se Se S S S S S B B B, ×1, 19.42, +6.1
S Se Se Se Se S S Al B B Se S Se S S S S B B B S Se S Se Se S S Al B B Se S Se S S S Se B B B, ×1, 19.51, +5.5
S Se Se Se Se S S Al B B Se S Se S S S Se B B B S S Se Se Se S S Al B B Se S Se S S S S B B B, ×1, 19.51, +5.9
S Se S Se Se S Se Al B B Se S Se S S S S B B B S Se S Se Se S S Al B B Se Se Se S S S S B B B, ×1, 19.56, +6.8
S Se Se Se Se S S Al B B Se S Se S S S S B B B S Se Se Se Se S Se Al B B Se S S S S S S B B B, ×1, 19.52, +6.5
S S Se Se Se S S Al B B Se S Se S S S S B B B S Se Se Se Se S S Al B B Se Se Se S S S S B B B, ×1, 19.48, +2.9

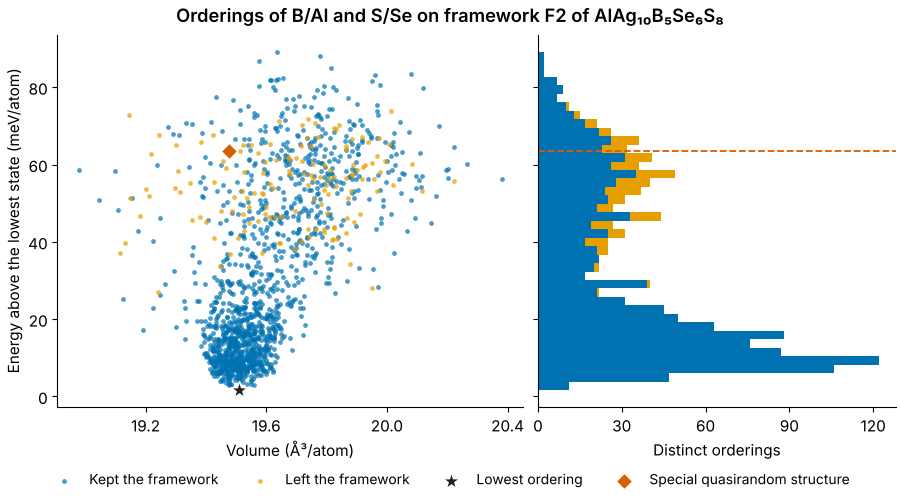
A sample of 1,432 orderings of B/Al and S/Se in the 60-atom cell of framework F2, weighted towards low energies, lies from +1.7 to +89.2 meV/atom once relaxed. The special quasirandom structure lies at +63.4. In 142 the atoms left the framework.
